# The electronic properties of each polymorph of Na4Tl2Zn12Ag3Hg3Au36

The nominal charges in Na4Tl2Zn12Ag3Hg3Au36 are Na +1, Tl +1, Zn +2, Ag +1, Hg +1 and Au -1. A search with a learned interatomic potential found its low states, of which a few were chosen to stand for the rest. The states were relaxed in DFT (VASP 6.6.1, r²SCAN+rVV10, PAW, a cutoff of 600 eV, no spin-orbit coupling and no U), keeping their symmetry. They were picked by the potential's energies, as the lowest states of the close polymorphs and of some unlike ones, with samples of the orderings, so some low states are left out. The relaxations used a coarser k-mesh than the final energies and bands. Spins started parallel, and the later steps and final energies were run without spin, so other magnetic orders weren't tried here. A structure is given by its space group, its conventional cell in Å and degrees, and one atom of each site, with its Wyckoff position and fractional coordinates. Wave vectors and meshes refer to the primitive cell that was calculated, which isn't always the one printed. An atom's neighbours are those within 1.2 times the distance of its nearest, with each distance scaled by the two atoms' covalent radii, and any within the sum of those radii.

The states, with their space group (at a looser tolerance than in the listed structures), their energy in meV per atom above the lowest in DFT and in the learned potential, their volume in Å³/atom, and their r²SCAN+rVV10 gap in eV:
F1-1 (one ordering of polymorph F1), P1: 0.0, 0.0, 17.13, metal, not fully relaxed
F2-1 (one ordering of polymorph F2), P1: +2.2, +1.7, 17.11, metal, not fully relaxed
F3-1 (one ordering of polymorph F3), P1: +2.6, +3.0, 17.14, metal
F2-166 (an ordering of polymorph F2), P1: +3.9, +3.4, 17.13, metal
F3-106 (an ordering of polymorph F3), P1: +5.6, +4.7, 17.16, metal, not fully relaxed
F1-554 (an ordering of polymorph F1), P1: +5.7, +3.3, 17.17, metal
S1779 (an ordered state), P1: +6.9, +6.8, 17.03, metal
F3-298 (an ordering of polymorph F3), P1: +8.4, +6.9, 17.19, metal, not fully relaxed
S1862 (an ordered state), P1: +9.1, +9.0, 17.07, metal, not fully relaxed
F2-435 (an ordering of polymorph F2), P1: +9.2, +6.1, 17.15, metal, not fully relaxed
F1-1029 (an ordering of polymorph F1), P1: +9.7, +8.2, 17.18, metal
S1866 (an ordered state), P1: +9.7, +9.1, 17.07, metal, not fully relaxed
F3-459 (an ordering of polymorph F3), P1: +11.2, +9.9, 17.18, metal
S1931 (an ordered state), P1: +12.0, +11.7, 17.10, metal
F3-546 (an ordering of polymorph F3), P1: +13.2, +13.2, 17.23, metal
F1-1230 (an ordering of polymorph F1), P1: +14.2, +11.3, 17.23, metal, not fully relaxed
F2-702 (an ordering of polymorph F2), P1: +15.8, +12.6, 17.19, metal
S1879 (an ordered state of polymorph S1889), P1: +15.8, +9.7, 17.07, metal, not fully relaxed
S1972 (an ordered state), P1: +16.1, +14.1, 17.20, metal
S1889 (an ordered state), P1: +16.4, +10.0, 17.08, metal, not fully relaxed
F3-627 (an ordering of polymorph F3), P1: +18.9, +16.3, 17.22, metal
F2-915 (an ordering of polymorph F2), P1: +26.9, +21.7, 17.41, metal
F1-SQS (a special quasirandom structure of polymorph F1), P1: +40.5, +34.6, 17.33, metal

The polymorphs in DFT, with the static energy of the lowest state calculated for each, in meV per atom above the lowest of all and then against the competing mixture:
F1: 0.0, +34.2
F2: +2.2, +36.4
F3: +2.6, +36.8
S1779: +6.9, +41.1
S1862: +9.1, +43.2
S1866: +9.7, +43.9
S1931: +12.0, +46.2
S1889: +15.8, +50.0
S1972: +16.1, +50.3
In static DFT Na4Tl2Zn12Ag3Hg3Au36 lies 34.2 meV/atom above NaTlHg4, NaAu2, AgAu, NaHgAu4, Tl and ZnAu2, which are DFT's lowest mixture of the solids that the potential put in a mixture at any temperature. With the potential's free energies shifted by DFT, the lowest polymorph with DFT and its free energy above the products in meV per atom are F1 at +34.5 at 100 K, F1 at +33.8 at 300 K, F1 at +34.4 at 450 K, F1 at +34.6 at 600 K and F1 at +43.8 at 900 K. On that basis, at 100 and 300 K Na4Tl2Zn12Ag3Hg3Au36 is unstable, and would split into AgAu, NaAu2, NaHgAu4, NaTlHg4, Tl15Hg and ZnAu2; at 450 and 600 K it is unstable, and would split into AgAu, NaAu2, NaHgAu4, Tl15Hg, Zn5AgAu6 and ZnAu2; at 900 K it is unstable, and would split into AgAu, NaAu2, NaTlAu4, Zn5AgAu6, ZnAu2 and Hg gas.

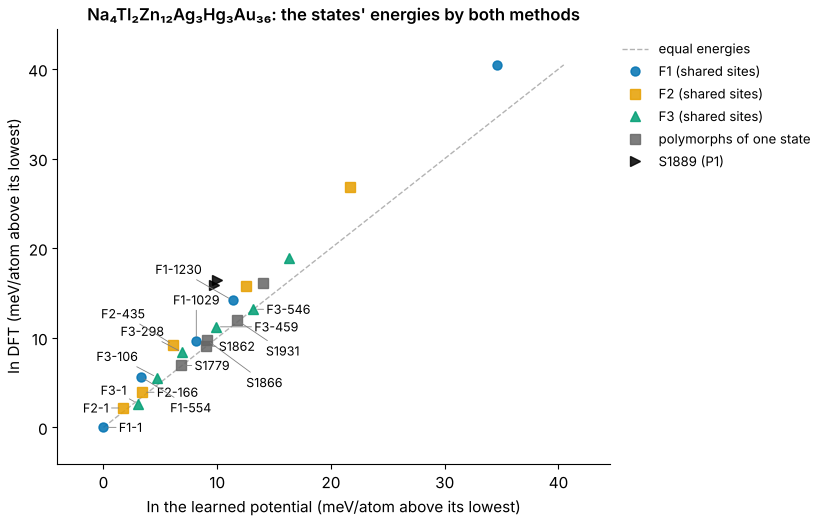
The static energies of the 23 states calculated in r²SCAN+rVV10 against the learned potential's, by polymorph. Both put F1-1 lowest. After a common shift the two differ by 2.1 meV/atom, as a root mean square.

## Each polymorph's properties

Each polymorph has its own properties, averaged over its own orderings and no others. An ordering's share is the potential's, for all the orderings that it stands for, times the Boltzmann factor of what DFT changes in the energy of its cell. Where one ordering's DFT energy is rough, its polymorph keeps the potential's shares, and DFT moves no weight. An error of 1 meV per atom in a large cell is several kT, so DFT's shares can fall on one ordering by chance, and the average under the potential's own shares follows in brackets. The spread is that over the orderings. The polymorphs' properties are for static structures, with no thermal expansion and no shift of the gap by vibrations.

Polymorph F1 at 100 K: F1-1 100%. That is 1.0 effective orderings, and the weights are the potential's.
volume: 17.13 Å³/atom, spread 0.00 (17.13)
share that is metallic: 1.00
r²SCAN+rVV10 gap: 0.000 eV
density of states at the Fermi level: 0.245 per eV and atom

Polymorph F1 at 200 K: F1-1 97%, F1-554 3.4%. That is 1.1 effective orderings, and the weights are the potential's.
volume: 17.13 Å³/atom, spread 0.01 (17.13)
share that is metallic: 1.00
r²SCAN+rVV10 gap: 0.000 eV
density of states at the Fermi level: 0.245 per eV and atom, spread 0.001 (0.245)

Polymorph F1 at 300 K: F1-1 83%, F1-554 17%. That is 1.4 effective orderings, and the weights are the potential's.
volume: 17.14 Å³/atom, spread 0.01 (17.14)
share that is metallic: 1.00
r²SCAN+rVV10 gap: 0.000 eV
density of states at the Fermi level: 0.245 per eV and atom, spread 0.001 (0.245)

Polymorph F1 at 450 K: F1-1 57%, F1-554 42%. That is 2.0 effective orderings, and the weights are the potential's.
volume: 17.15 Å³/atom, spread 0.02 (17.15)
share that is metallic: 1.00
r²SCAN+rVV10 gap: 0.000 eV
density of states at the Fermi level: 0.244 per eV and atom, spread 0.002 (0.244)

Polymorph F1 at 600 K: F1-554 59%, F1-1 37%, F1-1029 3.3%. That is 2.0 effective orderings, and the weights are the potential's.
volume: 17.15 Å³/atom, spread 0.02 (17.15)
share that is metallic: 1.00
r²SCAN+rVV10 gap: 0.000 eV
density of states at the Fermi level: 0.243 per eV and atom, spread 0.002 (0.243)

Polymorph F1 at 750 K: F1-554 63%, F1-1 23%, F1-1029 8.8%, F1-1230 4.6%. That is 2.2 effective orderings, and the weights are the potential's.
volume: 17.16 Å³/atom, spread 0.02 (17.16)
share that is metallic: 1.00
r²SCAN+rVV10 gap: 0.000 eV
density of states at the Fermi level: 0.244 per eV and atom, spread 0.003 (0.244)

Polymorph F1 at 900 K: F1-554 56%, F1-1230 16%, F1-1 14%, F1-1029 14%. That is 2.7 effective orderings, and the weights are the potential's.
volume: 17.17 Å³/atom, spread 0.03 (17.17)
share that is metallic: 1.00
r²SCAN+rVV10 gap: 0.000 eV
density of states at the Fermi level: 0.245 per eV and atom, spread 0.004 (0.245)

Polymorph F1 at 1050 K: F1-554 41%, F1-1230 35%, F1-1029 16%, F1-1 7.9%. That is 3.1 effective orderings, and the weights are the potential's.
volume: 17.19 Å³/atom, spread 0.03 (17.19)
share that is metallic: 1.00
r²SCAN+rVV10 gap: 0.000 eV
density of states at the Fermi level: 0.247 per eV and atom, spread 0.005 (0.247)

Polymorph F1 at 1200 K: F1-1230 57%, F1-554 25%, F1-1029 14%, F1-1 3.9%. That is 2.5 effective orderings, and the weights are the potential's.
volume: 17.20 Å³/atom, spread 0.03 (17.20)
share that is metallic: 1.00
r²SCAN+rVV10 gap: 0.000 eV
density of states at the Fermi level: 0.249 per eV and atom, spread 0.005 (0.249)

Polymorph F1 at 1500 K: F1-1230 86%, F1-554 6.8%, F1-1029 6.1%. That is 1.3 effective orderings, and the weights are the potential's.
volume: 17.22 Å³/atom, spread 0.02 (17.22)
share that is metallic: 1.00
r²SCAN+rVV10 gap: 0.000 eV
density of states at the Fermi level: 0.253 per eV and atom, spread 0.004 (0.253)

Polymorph F1 at 1800 K: F1-1230 96%, F1-1029 2.1%, F1-554 1.7%. That is 1.1 effective orderings, and the weights are the potential's.
volume: 17.23 Å³/atom, spread 0.01 (17.23)
share that is metallic: 1.00
r²SCAN+rVV10 gap: 0.000 eV
density of states at the Fermi level: 0.254 per eV and atom, spread 0.002 (0.254)

Polymorph F2 at 100 K: F2-1 98%, F2-166 2.2%. That is 1.1 effective orderings, and the weights are the potential's.
volume: 17.11 Å³/atom, spread 0.00 (17.11)
share that is metallic: 1.00
r²SCAN+rVV10 gap: 0.000 eV
density of states at the Fermi level: 0.249 per eV and atom, spread 0.000 (0.249)

Polymorph F2 at 200 K: F2-1 68%, F2-166 32%. That is 1.8 effective orderings, and the weights are the potential's.
volume: 17.11 Å³/atom, spread 0.01 (17.11)
share that is metallic: 1.00
r²SCAN+rVV10 gap: 0.000 eV
density of states at the Fermi level: 0.250 per eV and atom, spread 0.001 (0.250)

Polymorph F2 at 300 K: F2-166 56%, F2-1 37%, F2-435 6.9%. That is 2.2 effective orderings, and the weights are the potential's.
volume: 17.12 Å³/atom, spread 0.01 (17.12)
share that is metallic: 1.00
r²SCAN+rVV10 gap: 0.000 eV
density of states at the Fermi level: 0.251 per eV and atom, spread 0.001 (0.251)

Polymorph F2 at 450 K: F2-166 53%, F2-435 34%, F2-1 13%. That is 2.5 effective orderings, and the weights are the potential's.
volume: 17.13 Å³/atom, spread 0.02 (17.13)
share that is metallic: 1.00
r²SCAN+rVV10 gap: 0.000 eV
density of states at the Fermi level: 0.252 per eV and atom, spread 0.002 (0.252)

Polymorph F2 at 600 K: F2-435 55%, F2-166 34%, F2-702 6.0%, F2-1 4.9%. That is 2.4 effective orderings, and the weights are the potential's.
volume: 17.14 Å³/atom, spread 0.02 (17.14)
share that is metallic: 1.00
r²SCAN+rVV10 gap: 0.000 eV
density of states at the Fermi level: 0.254 per eV and atom, spread 0.002 (0.254)

Polymorph F2 at 750 K: F2-435 57%, F2-702 20%, F2-166 19%, F2-1 2.0%, F2-915 1.7%. That is 2.5 effective orderings, and the weights are the potential's.
volume: 17.16 Å³/atom, spread 0.04 (17.16)
share that is metallic: 1.00
r²SCAN+rVV10 gap: 0.000 eV
density of states at the Fermi level: 0.254 per eV and atom, spread 0.003 (0.254)

Polymorph F2 at 900 K: F2-435 44%, F2-702 36%, F2-915 10%, F2-166 9.5%. That is 3.0 effective orderings, and the weights are the potential's.
volume: 17.19 Å³/atom, spread 0.08 (17.19)
share that is metallic: 1.00
r²SCAN+rVV10 gap: 0.000 eV
density of states at the Fermi level: 0.253 per eV and atom, spread 0.007 (0.253)

Polymorph F2 at 1050 K: F2-702 40%, F2-915 30%, F2-435 26%, F2-166 4.0%. That is 3.2 effective orderings, and the weights are the potential's.
volume: 17.24 Å³/atom, spread 0.11 (17.24)
share that is metallic: 1.00
r²SCAN+rVV10 gap: 0.000 eV
density of states at the Fermi level: 0.249 per eV and atom, spread 0.010 (0.249)

Polymorph F2 at 1200 K: F2-915 53%, F2-702 32%, F2-435 13%, F2-166 1.5%. That is 2.5 effective orderings, and the weights are the potential's.
volume: 17.30 Å³/atom, spread 0.11 (17.30)
share that is metallic: 1.00
r²SCAN+rVV10 gap: 0.000 eV
density of states at the Fermi level: 0.244 per eV and atom, spread 0.011 (0.244)

Polymorph F2 at 1500 K: F2-915 83%, F2-702 14%, F2-435 2.7%. That is 1.4 effective orderings, and the weights are the potential's.
volume: 17.37 Å³/atom, spread 0.08 (17.37)
share that is metallic: 1.00
r²SCAN+rVV10 gap: 0.000 eV
density of states at the Fermi level: 0.238 per eV and atom, spread 0.009 (0.238)

Polymorph F2 at 1800 K: F2-915 93%, F2-702 6.0%. That is 1.1 effective orderings, and the weights are the potential's.
volume: 17.39 Å³/atom, spread 0.05 (17.39)
share that is metallic: 1.00
r²SCAN+rVV10 gap: 0.000 eV
density of states at the Fermi level: 0.235 per eV and atom, spread 0.006 (0.235)

Polymorph F3 at 100 K: F3-1 99%, F3-106 1.4%. That is 1.0 effective orderings, and the weights are the potential's.
volume: 17.14 Å³/atom, spread 0.00 (17.14)
share that is metallic: 1.00
r²SCAN+rVV10 gap: 0.000 eV
density of states at the Fermi level: 0.246 per eV and atom, spread 0.000 (0.246)

Polymorph F3 at 200 K: F3-1 70%, F3-106 29%. That is 1.7 effective orderings, and the weights are the potential's.
volume: 17.15 Å³/atom, spread 0.01 (17.15)
share that is metallic: 1.00
r²SCAN+rVV10 gap: 0.000 eV
density of states at the Fermi level: 0.245 per eV and atom, spread 0.002 (0.245)

Polymorph F3 at 300 K: F3-106 56%, F3-1 36%, F3-298 7.7%. That is 2.2 effective orderings, and the weights are the potential's.
volume: 17.16 Å³/atom, spread 0.02 (17.16)
share that is metallic: 1.00
r²SCAN+rVV10 gap: 0.000 eV
density of states at the Fermi level: 0.244 per eV and atom, spread 0.002 (0.244)

Polymorph F3 at 450 K: F3-106 53%, F3-298 31%, F3-1 12%, F3-459 3.5%. That is 2.5 effective orderings, and the weights are the potential's.
volume: 17.17 Å³/atom, spread 0.02 (17.17)
share that is metallic: 1.00
r²SCAN+rVV10 gap: 0.000 eV
density of states at the Fermi level: 0.244 per eV and atom, spread 0.002 (0.244)

Polymorph F3 at 600 K: F3-298 44%, F3-106 35%, F3-459 13%, F3-1 4.6%, F3-546 3.5%. That is 3.0 effective orderings, and the weights are the potential's.
volume: 17.18 Å³/atom, spread 0.02 (17.18)
share that is metallic: 1.00
r²SCAN+rVV10 gap: 0.000 eV
density of states at the Fermi level: 0.245 per eV and atom, spread 0.002 (0.245)

Polymorph F3 at 750 K: F3-298 40%, F3-459 22%, F3-106 19%, F3-546 12%, F3-627 5.3%. That is 3.9 effective orderings, and the weights are the potential's.
volume: 17.19 Å³/atom, spread 0.02 (17.19)
share that is metallic: 1.00
r²SCAN+rVV10 gap: 0.000 eV
density of states at the Fermi level: 0.246 per eV and atom, spread 0.002 (0.246)

Polymorph F3 at 900 K: F3-298 28%, F3-459 23%, F3-546 21%, F3-627 18%, F3-106 10%. That is 4.7 effective orderings, and the weights are the potential's.
volume: 17.20 Å³/atom, spread 0.02 (17.20)
share that is metallic: 1.00
r²SCAN+rVV10 gap: 0.000 eV
density of states at the Fermi level: 0.247 per eV and atom, spread 0.002 (0.247)

Polymorph F3 at 1050 K: F3-627 39%, F3-546 23%, F3-459 18%, F3-298 16%, F3-106 4.5%. That is 3.8 effective orderings, and the weights are the potential's.
volume: 17.21 Å³/atom, spread 0.02 (17.21)
share that is metallic: 1.00
r²SCAN+rVV10 gap: 0.000 eV
density of states at the Fermi level: 0.247 per eV and atom, spread 0.002 (0.247)

Polymorph F3 at 1200 K: F3-627 61%, F3-546 18%, F3-459 11%, F3-298 7.8%, F3-106 1.8%. That is 2.4 effective orderings, and the weights are the potential's.
volume: 17.21 Å³/atom, spread 0.01 (17.21)
share that is metallic: 1.00
r²SCAN+rVV10 gap: 0.000 eV
density of states at the Fermi level: 0.248 per eV and atom, spread 0.001 (0.248)

Polymorph F3 at 1500 K: F3-627 88%, F3-546 7.1%, F3-459 2.9%, F3-298 1.5%. That is 1.3 effective orderings, and the weights are the potential's.
volume: 17.22 Å³/atom, spread 0.01 (17.22)
share that is metallic: 1.00
r²SCAN+rVV10 gap: 0.000 eV
density of states at the Fermi level: 0.248 per eV and atom, spread 0.001 (0.248)

Polymorph F3 at 1800 K: F3-627 97%, F3-546 2.4%. That is 1.1 effective orderings, and the weights are the potential's.
volume: 17.22 Å³/atom, spread 0.00 (17.22)
share that is metallic: 1.00
r²SCAN+rVV10 gap: 0.000 eV
density of states at the Fermi level: 0.248 per eV and atom, spread 0.000 (0.248)

Polymorph S1779, which is taken as one ordered structure:
volume: 17.03 Å³/atom
share that is metallic: 1.00
r²SCAN+rVV10 gap: 0.000 eV
density of states at the Fermi level: 0.273 per eV and atom

Polymorph S1862, which is taken as one ordered structure:
volume: 17.07 Å³/atom
share that is metallic: 1.00
r²SCAN+rVV10 gap: 0.000 eV
density of states at the Fermi level: 0.251 per eV and atom

Polymorph S1866, which is taken as one ordered structure:
volume: 17.07 Å³/atom
share that is metallic: 1.00
r²SCAN+rVV10 gap: 0.000 eV
density of states at the Fermi level: 0.263 per eV and atom

Polymorph S1931, which is taken as one ordered structure:
volume: 17.10 Å³/atom
share that is metallic: 1.00
r²SCAN+rVV10 gap: 0.000 eV
density of states at the Fermi level: 0.256 per eV and atom

Polymorph S1889 at 100 K, from its state S1879 alone, its lowest in free energy:
volume: 17.07 Å³/atom
share that is metallic: 1.00
r²SCAN+rVV10 gap: 0.000 eV
density of states at the Fermi level: 0.261 per eV and atom

Polymorph S1889 at 200 K, from its state S1879 alone, its lowest in free energy:
volume: 17.07 Å³/atom
share that is metallic: 1.00
r²SCAN+rVV10 gap: 0.000 eV
density of states at the Fermi level: 0.261 per eV and atom

Polymorph S1889 at 300 K, from its state S1889 alone, its lowest in free energy:
volume: 17.08 Å³/atom
share that is metallic: 1.00
r²SCAN+rVV10 gap: 0.000 eV
density of states at the Fermi level: 0.263 per eV and atom

Polymorph S1889 at 450 K, from its state S1889 alone, its lowest in free energy:
volume: 17.08 Å³/atom
share that is metallic: 1.00
r²SCAN+rVV10 gap: 0.000 eV
density of states at the Fermi level: 0.263 per eV and atom

Polymorph S1889 at 600 K, from its state S1889 alone, its lowest in free energy:
volume: 17.08 Å³/atom
share that is metallic: 1.00
r²SCAN+rVV10 gap: 0.000 eV
density of states at the Fermi level: 0.263 per eV and atom

Polymorph S1889 at 750 K, from its state S1889 alone, its lowest in free energy:
volume: 17.08 Å³/atom
share that is metallic: 1.00
r²SCAN+rVV10 gap: 0.000 eV
density of states at the Fermi level: 0.263 per eV and atom

Polymorph S1889 at 900 K, from its state S1889 alone, its lowest in free energy:
volume: 17.08 Å³/atom
share that is metallic: 1.00
r²SCAN+rVV10 gap: 0.000 eV
density of states at the Fermi level: 0.263 per eV and atom

Polymorph S1889 at 1050 K, from its state S1889 alone, its lowest in free energy:
volume: 17.08 Å³/atom
share that is metallic: 1.00
r²SCAN+rVV10 gap: 0.000 eV
density of states at the Fermi level: 0.263 per eV and atom

Polymorph S1889 at 1200 K, from its state S1889 alone, its lowest in free energy:
volume: 17.08 Å³/atom
share that is metallic: 1.00
r²SCAN+rVV10 gap: 0.000 eV
density of states at the Fermi level: 0.263 per eV and atom

Polymorph S1889 at 1500 K, from its state S1889 alone, its lowest in free energy:
volume: 17.08 Å³/atom
share that is metallic: 1.00
r²SCAN+rVV10 gap: 0.000 eV
density of states at the Fermi level: 0.263 per eV and atom

Polymorph S1889 at 1800 K, from its state S1889 alone, its lowest in free energy:
volume: 17.08 Å³/atom
share that is metallic: 1.00
r²SCAN+rVV10 gap: 0.000 eV
density of states at the Fermi level: 0.263 per eV and atom

Polymorph S1972, which is taken as one ordered structure:
volume: 17.20 Å³/atom
share that is metallic: 1.00
r²SCAN+rVV10 gap: 0.000 eV
density of states at the Fermi level: 0.284 per eV and atom

The average density of states at the Fermi level of polymorph F1 at 300 K, as each ordering's share times its value:
F1-1: 0.8320 × 0.245 = 0.2043
F1-554: 0.1679 × 0.242 = 0.0406
The sum is 0.2449 over shares of 0.9999, which gives 0.245 per eV and atom.

The average density of states at the Fermi level of polymorph F1 at 900 K, as each ordering's share times its value:
F1-554: 0.5572 × 0.242 = 0.1349
F1-1230: 0.1578 × 0.254 = 0.0401
F1-1: 0.1426 × 0.245 = 0.0350
F1-1029: 0.1424 × 0.245 = 0.0349
The sum is 0.2449 over shares of 1.0000, which gives 0.245 per eV and atom.

The average density of states at the Fermi level of polymorph F2 at 300 K, as each ordering's share times its value:
F2-166: 0.5635 × 0.252 = 0.1417
F2-1: 0.3674 × 0.249 = 0.0916
F2-435: 0.0691 × 0.255 = 0.0176
The sum is 0.2509 over shares of 1.0000, which gives 0.251 per eV and atom.

The average density of states at the Fermi level of polymorph F2 at 900 K, as each ordering's share times its value:
F2-435: 0.4391 × 0.255 = 0.1118
F2-702: 0.3557 × 0.257 = 0.0914
F2-915: 0.1026 × 0.234 = 0.0240
F2-166: 0.0950 × 0.252 = 0.0239
F2-1: 0.0076 × 0.249 = 0.0019
The sum is 0.2530 over shares of 1.0000, which gives 0.253 per eV and atom.

The average density of states at the Fermi level of polymorph F3 at 300 K, as each ordering's share times its value:
F3-106: 0.5624 × 0.243 = 0.1365
F3-1: 0.3592 × 0.246 = 0.0883
F3-298: 0.0770 × 0.246 = 0.0190
F3-459: 0.0013 × 0.249 = 0.0003
The sum is 0.2441 over shares of 0.9999, which gives 0.244 per eV and atom.

The average density of states at the Fermi level of polymorph F3 at 900 K, as each ordering's share times its value:
F3-298: 0.2762 × 0.246 = 0.0680
F3-459: 0.2286 × 0.249 = 0.0569
F3-546: 0.2085 × 0.247 = 0.0514
F3-627: 0.1814 × 0.248 = 0.0451
F3-106: 0.0981 × 0.243 = 0.0238
F3-1: 0.0072 × 0.246 = 0.0018
The sum is 0.2470 over shares of 1.0000, which gives 0.247 per eV and atom.

The mean density of states of polymorph F1 at 300 K, per eV and atom, every 0.2 eV from -8 eV, with each ordering's valence top or Fermi level at 0:
3.52 4.21 2.52 0.69 0.39 0.44 0.50 0.62 0.93 1.36 1.60 1.84 1.88 1.91 1.99 1.90 1.86 1.89 1.75 1.88 1.96 1.86 1.74 1.76 1.62 1.11 0.56 0.46 0.34 0.33 0.27 0.23 0.26 0.26 0.27 0.27 0.30 0.28 0.28 0.25 0.25 0.24 0.23 0.25 0.25 0.25 0.27 0.27 0.28 0.29 0.27 0.26 0.27 0.28 0.28 0.28 0.32 0.31 0.29 0.30 0.32 0.33 0.31 0.32 0.32 0.34 0.35 0.30 0.32 0.33 0.30 0.32 0.35 0.35

The mean density of states of polymorph F1 at 900 K, per eV and atom, every 0.2 eV from -8 eV, with each ordering's valence top or Fermi level at 0:
3.38 4.08 2.76 0.75 0.39 0.40 0.54 0.65 0.88 1.29 1.57 1.85 1.92 1.96 1.97 1.88 1.82 1.87 1.80 1.89 1.97 1.88 1.75 1.73 1.63 1.15 0.57 0.46 0.35 0.33 0.28 0.23 0.26 0.27 0.27 0.27 0.29 0.29 0.28 0.25 0.25 0.24 0.23 0.25 0.26 0.25 0.26 0.27 0.27 0.29 0.28 0.28 0.27 0.27 0.28 0.29 0.31 0.31 0.31 0.30 0.31 0.34 0.31 0.32 0.33 0.33 0.33 0.32 0.32 0.32 0.32 0.33 0.35 0.36

The mean density of states of polymorph F2 at 300 K, per eV and atom, every 0.2 eV from -8 eV, with each ordering's valence top or Fermi level at 0:
3.59 4.20 2.46 0.67 0.43 0.42 0.51 0.63 0.85 1.33 1.65 1.87 1.89 1.97 2.00 1.88 1.80 1.89 1.80 1.86 1.96 1.87 1.78 1.75 1.59 1.04 0.57 0.45 0.36 0.33 0.28 0.23 0.26 0.26 0.27 0.27 0.30 0.28 0.28 0.25 0.25 0.24 0.22 0.25 0.24 0.25 0.27 0.27 0.29 0.29 0.26 0.26 0.28 0.30 0.27 0.28 0.31 0.30 0.29 0.31 0.33 0.33 0.30 0.33 0.32 0.33 0.35 0.31 0.32 0.32 0.30 0.33 0.34 0.34

The mean density of states of polymorph F2 at 900 K, per eV and atom, every 0.2 eV from -8 eV, with each ordering's valence top or Fermi level at 0:
3.42 4.21 2.58 0.71 0.42 0.43 0.55 0.69 0.92 1.28 1.59 1.87 1.91 1.96 1.94 1.90 1.81 1.83 1.81 1.88 1.95 1.85 1.76 1.73 1.57 1.08 0.64 0.46 0.36 0.32 0.29 0.24 0.26 0.26 0.27 0.28 0.30 0.28 0.27 0.25 0.25 0.25 0.23 0.25 0.24 0.26 0.27 0.27 0.27 0.29 0.27 0.27 0.27 0.29 0.27 0.29 0.31 0.31 0.30 0.31 0.32 0.32 0.31 0.33 0.33 0.33 0.33 0.32 0.33 0.32 0.32 0.33 0.34 0.35

The mean density of states of polymorph F3 at 300 K, per eV and atom, every 0.2 eV from -8 eV, with each ordering's valence top or Fermi level at 0:
3.52 4.29 2.59 0.67 0.40 0.43 0.54 0.62 0.79 1.29 1.62 1.89 1.94 1.98 1.98 1.85 1.83 1.88 1.78 1.90 2.00 1.85 1.72 1.72 1.58 1.11 0.61 0.46 0.35 0.33 0.28 0.24 0.26 0.27 0.27 0.27 0.29 0.28 0.28 0.26 0.24 0.25 0.23 0.24 0.24 0.26 0.27 0.26 0.28 0.29 0.27 0.28 0.27 0.29 0.28 0.29 0.31 0.30 0.30 0.31 0.32 0.33 0.31 0.32 0.32 0.35 0.33 0.33 0.32 0.31 0.32 0.33 0.34 0.36

The mean density of states of polymorph F3 at 900 K, per eV and atom, every 0.2 eV from -8 eV, with each ordering's valence top or Fermi level at 0:
3.34 4.09 2.63 0.75 0.42 0.44 0.55 0.66 0.84 1.26 1.61 1.88 1.90 1.95 1.95 1.86 1.82 1.84 1.79 1.90 1.97 1.86 1.76 1.72 1.59 1.15 0.65 0.48 0.36 0.33 0.29 0.24 0.26 0.26 0.26 0.28 0.30 0.28 0.27 0.26 0.25 0.24 0.23 0.25 0.25 0.26 0.27 0.27 0.28 0.29 0.28 0.28 0.28 0.28 0.29 0.29 0.30 0.30 0.31 0.32 0.31 0.32 0.32 0.32 0.33 0.34 0.32 0.32 0.31 0.32 0.34 0.34 0.34

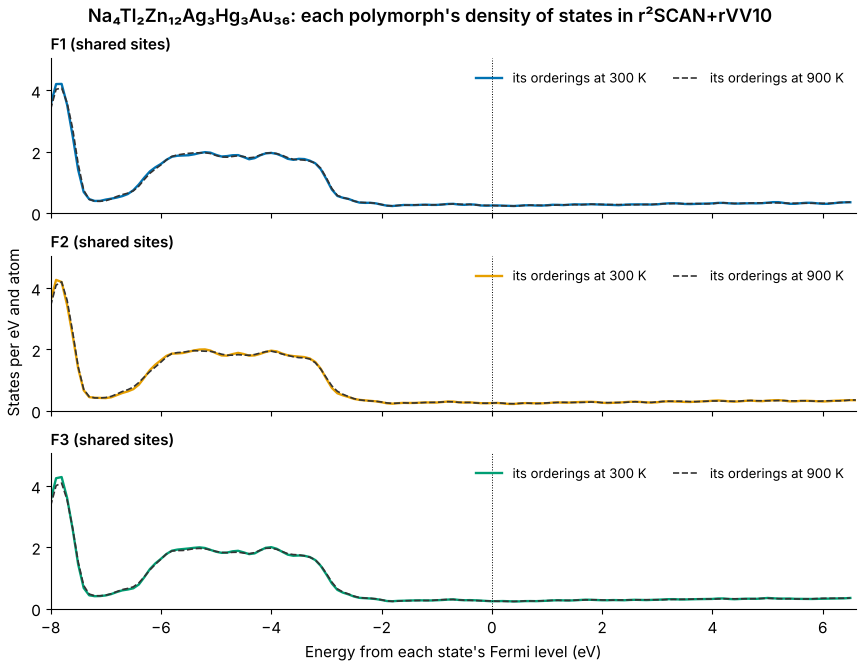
The density of states of F1, F2 and F3, the lowest 3 polymorphs in the potential at 300 K that have DFT. F1, F2 and F3 are each averaged over its own static orderings, as weighted at 300 and 900 K. Each state's Fermi level is put at 0, and each is smeared by 0.1 eV.

A check of the unfinished relaxations behind the free energies shifted by VASP (r2SCAN+rVV10), at 300 K, printed by the script:
 polymorph     used  without them (meV/atom above the products)
        F1    +33.8         +35.8
        F2    +36.9         +36.7
        F3    +38.2         +37.4
Left out of polymorph F1, with each one's largest force in eV/Å: F1-1 (0.09), F1-1230 (0.08).
An ensemble's shift is a weighted mean over its orderings, and the other outputs include those whose relaxation stopped early. The second column gives their weight to the finished ones. Finishing a relaxation can only lower its energy, so a fall suggests that the used value is too high, and a rise shows only the scatter between orderings and k-meshes. The verdict on splitting is the same.
